# The orderings of KV12Ag2Au9O36 on framework F4

The nominal charges in KV12Ag2Au9O36 are K +1, V +5, Ag +1, Au +1 and O -2. This lists ways in which its elements can be arranged on one framework, each relaxed, atoms and cell together. These energies come from a learned interatomic potential, not from DFT, and are for static structures at zero pressure.

Framework F4 was taken from state S2327. In its cell of 60 atoms, K, Ag and Au share sites, which gives 660 arrangements. With the shared sites taken as alike it has space group P1, and 1 symmetry operations map the cell on itself. Symmetry leaves 660 distinct ones, and all were relaxed. In 246 the atoms left the framework as they relaxed.

The mean cell, in Å and degrees: a 6.472, b 8.856, c 16.437, α 74.6, β 91.4, γ 87.5
Its other atoms, in fractional coordinates:
V 0.217 0.233 0.852
V 0.233 0.214 0.203
V 0.663 0.707 0.859
V 0.308 0.210 0.502
V 0.778 0.736 0.176
V 0.716 0.268 0.856
V 0.735 0.215 0.201
V 0.276 0.732 0.171
V 0.158 0.745 0.875
V 0.807 0.213 0.502
V 0.831 0.704 0.529
V 0.330 0.722 0.530
O 0.832 0.751 0.615
O 0.405 0.779 0.819
O 0.249 0.178 0.958
O 0.237 0.018 0.245
O 0.517 0.832 0.141
O 0.075 0.761 0.475
O 0.326 0.787 0.611
O 0.478 0.259 0.148
O 0.226 0.292 0.280
O 0.842 0.511 0.555
O 0.812 0.058 0.470
O 0.903 0.791 0.817
O 0.154 0.816 0.954
O 0.736 0.228 0.961
O 0.970 0.337 0.819
O 0.446 0.337 0.815
O 0.578 0.763 0.476
O 0.720 0.103 0.837
O 0.740 0.021 0.240
O 0.982 0.260 0.145
O 0.347 0.524 0.568
O 0.821 0.155 0.608
O 0.797 0.673 0.281
O 0.664 0.704 0.952
O 0.678 0.535 0.856
O 0.305 0.659 0.276
O 0.313 0.156 0.606
O 0.548 0.311 0.470
O 0.789 0.584 0.142
O 0.017 0.833 0.144
O 0.050 0.306 0.468
O 0.214 0.078 0.819
O 0.734 0.288 0.280
O 0.323 0.052 0.471
O 0.281 0.585 0.131
O 0.157 0.551 0.916
The shared sites:
1 0.543 0.443 0.040
2 0.454 0.479 0.362
3 0.406 0.971 0.703
4 0.624 0.909 0.358
5 0.946 0.492 0.367
6 0.876 0.966 0.706
7 0.402 0.001 0.040
8 0.411 0.419 0.689
9 0.050 0.424 0.030
10 0.901 0.026 0.039
11 0.132 0.899 0.358
12 0.936 0.394 0.683

Each line gives the elements on the shared sites in that order, the space group before relaxing if it isn't P1, the number of arrangements that symmetry makes the same as this one, the relaxed volume in Å³/atom, and the energy in meV per atom above the lowest state of KV12Ag2Au9O36 that the search found. These are the 100 lowest of the 660, in no order.

Au Au K Au Au Ag Au Au Au Au Au Ag, ×1, 14.91, +70.0
Au Ag K Au Au Ag Au Au Au Au Au Au, ×1, 15.38, +71.4, left the framework
Ag Au Ag Au Au Au Au Au Au Au K Au, ×1, 15.23, +72.9, left the framework
Au Au Ag Au Au Au K Au Au Ag Au Au, ×1, 15.39, +72.9, left the framework
Au Au Au Ag Au Ag Au Au K Au Au Au, ×1, 14.79, +73.6
Au Au Au Ag Au Au Ag Au Au K Au Au, ×1, 15.07, +72.2, left the framework
Au Au Au Ag Au Au Au Au K Au Ag Au, ×1, 14.80, +69.1
Au Au K Au Ag Ag Au Au Au Au Au Au, ×1, 15.57, +71.7, left the framework
Au Au Ag Au Au Au K Au Ag Au Au Au, ×1, 15.40, +69.7, left the framework
Au Au K Au Au Ag Ag Au Au Au Au Au, ×1, 15.02, +73.4
Au Au Au Ag Au Au Ag Au Au Au K Au, ×1, 14.74, +72.5
Au Au Ag Au Au Au K Au Au Au Ag Au, ×1, 15.40, +70.9, left the framework
Au Au Au K Ag Au Au Au Au Au Ag Au, ×1, 14.80, +70.2
Au Au Au Ag Ag Au Au Au Au Au K Au, ×1, 14.78, +70.4
Au Au Au K Au Au Ag Au Au Au Ag Au, ×1, 14.78, +72.8
Au Ag Au K Au Au Au Au Au Au Ag Au, ×1, 14.77, +70.1
Au Ag Au Au K Au Au Ag Au Au Au Au, ×1, 15.40, +72.1, left the framework
Ag Au Ag Au Au Au Au Au Au K Au Au, ×1, 15.23, +73.1
Au Au Ag Ag Au Au K Au Au Au Au Au, ×1, 15.32, +71.0, left the framework
Au Au Ag Au Au Ag K Au Au Au Au Au, ×1, 15.03, +68.3, left the framework
Au Au Au Ag Au Au Au Au K Ag Au Au, ×1, 15.09, +72.6
Au Ag Au Ag Au Au Au Au Au Au K Au, ×1, 14.83, +71.0
Au Ag Au Ag Au Au K Au Au Au Au Au, ×1, 15.34, +73.5, left the framework
Ag Au Au Au Au Ag Au Au K Au Au Au, ×1, 14.81, +72.3
Au Au Ag K Au Au Au Au Au Au Ag Au, ×1, 14.95, +70.4
Au Au Ag Au Au Ag Au Au Au Au K Au, ×1, 15.18, +70.1, left the framework
Au Ag Ag Au Au K Au Au Au Au Au Au, ×1, 15.47, +72.8, left the framework
Au Au Ag Au Au K Au Au Au Au Au Ag, ×1, 15.03, +70.8
Ag Au Au Ag Au Au Au Au K Au Au Au, ×1, 15.08, +70.1
Au Au Ag Ag Au Au Au Au Au Au K Au, ×1, 14.94, +70.9
K Au Au Au Au Au Au Au Ag Ag Au Au, ×1, 14.74, +70.7
Au Ag Au Au Au Au K Au Au Au Ag Au, ×1, 15.32, +73.5, left the framework
K Au Au Ag Au Au Au Au Au Au Ag Au, ×1, 14.96, +70.0
Au Au Ag Au Au K Ag Au Au Au Au Au, ×1, 14.84, +73.3, left the framework
Au Au Au Ag Ag Au K Au Au Au Au Au, ×1, 15.30, +73.2, left the framework
Au Au Ag K Au Ag Au Au Au Au Au Au, ×1, 14.76, +71.1
Ag Au Au Au Au Au Au Au K Au Ag Au, ×1, 14.86, +71.0
K Au Au Au Au Ag Au Au Ag Au Au Au, ×1, 14.69, +72.4
K Au Au Ag Au Au Au Au Ag Au Au Au, ×1, 14.78, +72.0
Au Ag Au Au Au Au K Au Ag Au Au Au, ×1, 15.42, +69.6, left the framework
Ag Ag Au Au Au Au Au Au Au Au K Au, ×1, 15.16, +73.2, left the framework
Ag Au Au Au Au Au Au Au K Ag Au Au, ×1, 14.86, +70.5
Au Au Ag Au Au Ag Au Au Au K Au Au, ×1, 14.92, +69.8, left the framework
Au Ag K Au Au Au Au Ag Au Au Au Au, ×1, 15.13, +73.2, left the framework
K Au Au Au Au Au Au Au Ag Au Ag Au, ×1, 14.83, +71.9
Au Au Au Au Ag Au K Au Ag Au Au Au, ×1, 15.38, +69.7, left the framework
K Au Ag Au Au Au Au Au Au Au Ag Au, ×1, 15.01, +72.2
Au Au Au Ag Au Au Au Au Ag K Au Au, ×1, 15.06, +69.4
Ag Au Au Au Au Au K Au Ag Au Au Au, ×1, 15.30, +70.5, left the framework
Au Au Au Au Ag Au Au Ag Au Au Au K, ×1, 15.17, +72.5, left the framework
Au Au K Au Au Ag Au Au Ag Au Au Au, ×1, 15.31, +70.7, left the framework
Ag K Au Au Au Au Au Au Ag Au Au Au, ×1, 14.72, +73.2
Au Au Ag Au Au Au K Au Au Au Au Ag, ×1, 15.07, +72.3, left the framework
K Au Ag Ag Au Au Au Au Au Au Au Au, ×1, 14.98, +72.5
Au Au Ag Au Au K Au Ag Au Au Au Au, ×1, 15.07, +72.5
Au Au Au Ag Au Ag Au Au Au Au K Au, ×1, 14.88, +71.7
Au Au Au K Au Ag Au Au Au Au Ag Au, ×1, 14.86, +71.3
Au Au K Au Au Ag Au Au Au Ag Au Au, ×1, 15.43, +67.8, left the framework
Ag Au Ag Au Au Au Au Au K Au Au Au, ×1, 14.88, +73.5
K Au Ag Au Au Ag Au Au Au Au Au Au, ×1, 14.65, +68.1
Au Au K Ag Au Ag Au Au Au Au Au Au, ×1, 15.06, +67.9
Au Au Au Ag Au Au Au Au Au Ag K Au, ×1, 14.85, +72.7
Ag Au Ag Au Au K Au Au Au Au Au Au, ×1, 15.39, +68.9, left the framework
Au Au Au Ag Au Ag Au Au Au K Au Au, ×1, 15.00, +73.2, left the framework
Au Ag Au Ag Au Au Au Au K Au Au Au, ×1, 14.89, +72.5
Au Au Au K Au Au Au Au Au Ag Ag Au, ×1, 14.97, +72.1
Au Au Au Ag Ag Au Au Au K Au Au Au, ×1, 14.97, +73.5
Au Au K Au Au Ag Au Au Au Au Ag Au, ×1, 15.28, +65.8, left the framework
Au Au Au Ag Au Au Au Au Ag Au K Au, ×1, 14.82, +72.5
Au Ag Au Au Au Au Au Au K Au Ag Au, ×1, 14.91, +73.5
K Au Ag Au Au Au Au Au Ag Au Au Au, ×1, 14.82, +71.6
Au Au Au K Au Au Au Au Ag Au Ag Au, ×1, 14.81, +73.6
Au Au Au Ag Au Au Au Au Au K Ag Au, ×1, 15.00, +69.9, left the framework
Au Au Ag Au Au K Au Au Ag Au Au Au, ×1, 15.05, +73.0
Au Au Au Au Au Ag K Au Ag Au Au Au, ×1, 15.34, +70.9, left the framework
Au Au Ag Au Au Au Au Au K Au Ag Au, ×1, 15.43, +73.6, left the framework
K Ag Au Au Au Au Au Au Ag Au Au Au, ×1, 14.76, +70.6
Ag Au Au Au Au Au Au Au Ag K Au Au, ×1, 14.91, +68.9
Ag Au Au Ag Au Au Au Au Au Au K Au, ×1, 14.94, +72.4, left the framework
Au Au Ag Au Au K Au Au Au Ag Au Au, ×1, 15.30, +66.5, left the framework
K Au Au Au Au Au Ag Au Ag Au Au Au, ×1, 14.66, +69.0
K Au Au Au Ag Au Au Au Ag Au Au Au, ×1, 14.76, +70.6
Au Au Ag Au Au Ag Au Au K Au Au Au, ×1, 14.73, +71.4
Ag Au Au K Au Au Au Au Au Au Ag Au, ×1, 14.94, +70.7, left the framework
Au Au K Au Au Ag Au Ag Au Au Au Au, ×1, 15.22, +71.3, left the framework
Ag Au Au Ag Au Au Au Au Au K Au Au, ×1, 15.12, +73.1
K Ag Au Ag Au Au Au Au Au Au Au Au, ×1, 15.06, +73.4
Au Au Ag Ag Au K Au Au Au Au Au Au, ×1, 15.03, +69.9
Au Au Au Ag Au Ag K Au Au Au Au Au, ×1, 15.24, +73.1, left the framework
Ag Ag Au Au Au Au Au Au K Au Au Au, ×1, 14.82, +71.3
Ag Au K Au Au Ag Au Au Au Au Au Au, ×1, 15.20, +69.7, left the framework
Au Au Au Au Au Au K Au Ag Ag Au Au, ×1, 15.56, +71.3, left the framework
Ag Au Au Au Au Au Au Au Au K Ag Au, ×1, 15.18, +73.2
Au Au Au Ag Au Au K Au Au Au Ag Au, ×1, 15.26, +67.6, left the framework
K Ag Au Au Au Au Au Au Au Au Ag Au, ×1, 15.04, +73.0
Ag Au Au K Au Au Au Au Au Ag Au Au, ×1, 15.14, +73.0
K Au Au Ag Ag Au Au Au Au Au Au Au, ×1, 15.04, +73.6
Ag Au Au Au Au Au Ag Au K Au Au Au, ×1, 14.70, +69.2
Au Au Ag Au Au K Au Au Au Au Ag Au, ×1, 15.33, +67.0
Ag Au Au Au Ag Au Au Au K Au Au Au, ×1, 14.91, +70.2

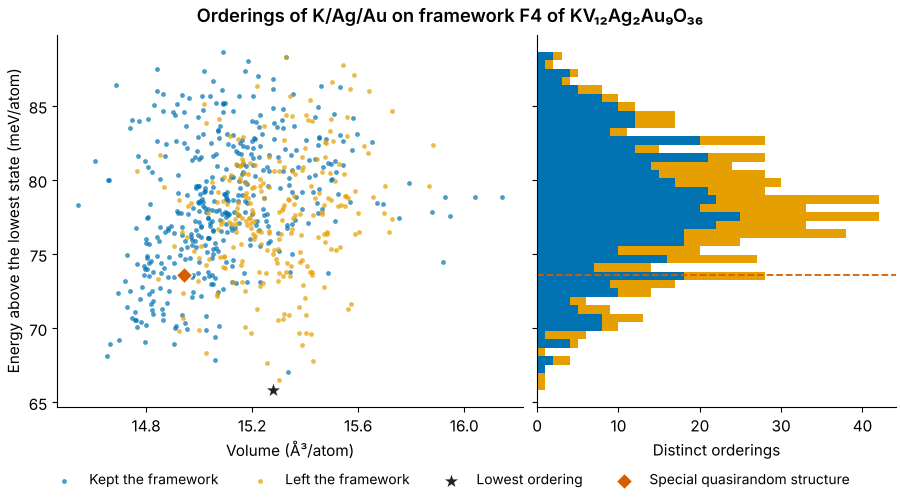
The 660 distinct orderings of K/Ag/Au in the 60-atom cell of framework F4 lie from +65.8 to +88.7 meV/atom once relaxed. The special quasirandom structure lies at +73.6. The mean over all arrangements is +78.1. In 246 the atoms left the framework.
